# Electron–phonon coupling and superconductivity: MgTiH2N, polymorph S1

The nominal charges in MgTiH2N are Mg +2, Ti +3, H -1 and N -3.

## Electron–phonon coupling and superconductivity of MgTiH2N in polymorph S1

Structure: S1 (Cc), 60 atoms; these results are for that ordering alone

Phonons scatter a metal's electrons between states at the Fermi level, and the strength λ of that scattering sets their extra mass and whether they pair. It is λ = N Σ ⟨|∂H/∂q|²⟩/ω², summed over the modes of a supercell, where N is its density of states for one spin, q is a mode's mass-weighted amplitude, and the mean is over pairs of states at the Fermi level.

The modes are sorted by frequency into groups. A group's modes are displaced together, each by A/ω with a random sign, so that the mean square change ΔH of the Hamiltonian is A² times the group's sum, apart from cross terms that average out over patterns of signs. A is set so that no atom moves by more than 0.04 Å. VASP calculates each arrangement forward and reversed. Its Hamiltonian is rebuilt among the states at rest within 2 eV of the Fermi level, from its levels and the overlaps of the smooth orbitals, and ΔH is half the difference of the two.

Gaussians stand for the Fermi surface, and their width is their standard deviation. S is the weighted sum of |ΔH|² over pairs of different states, and P their weight. Pairs that lie too close in wave vector for the supercell to tell apart have the rest of the weight, n² − P, where n is the mesh's own density of states. They take D, the variance of the states' own shifts. So the mean square is [S + (n² − P) D]/n², or S/P where P exceeds n².

The modes are those of the learned potential PET-MAD. The same runs correct their stiffness: r is DFT's restoring work on a group, −Σ F·u over the atoms' forces and displacements, over the potential's, which is A² for each mode. A group's coupling is then λ = N × mean square/(A² r), and its frequency is the potential's times √r.

### The density of states

The electron density of the primitive cell of 60 atoms was converged on a mesh of 6×6×1, in r²SCAN+rVV10:

```
ENCUT = 500
EDIFF = 6e-06
NBANDS = 180
ISMEAR = 0
SIGMA = 0.15
METAGGA = R2SCAN
LUSE_VDW = True
BPARAM = 11.95
CPARAM = 0.0093
ISYM = -1
```

```
       N       E                     dE             d eps       ncg     rms          rms(c)
DAV:   1    -0.478839373670E+03   -0.47884E+03   -0.51139E+01 11415   0.273E+01    0.119E+01
DAV:   2    -0.602962961083E+03   -0.12412E+03   -0.44359E+02 11565   0.856E+01    0.765E+01
DAV:   3    -0.474771298476E+03    0.12819E+03   -0.42871E+02 11715   0.812E+01    0.151E+01
DAV:   4    -0.473346019543E+03    0.14253E+01   -0.36621E+01 11745   0.241E+01    0.620E+00
DAV:   5    -0.473139032475E+03    0.20699E+00   -0.41575E+00 11685   0.109E+01    0.386E+00
DAV:   6    -0.472983290773E+03    0.15574E+00   -0.98090E-01 11880   0.521E+00    0.249E+00
DAV:   7    -0.472822807379E+03    0.16048E+00   -0.21825E-01 11745   0.323E+00    0.186E+00
DAV:   8    -0.472739670552E+03    0.83137E-01   -0.15573E-01 12075   0.198E+00    0.114E+00
DAV:   9    -0.472696960119E+03    0.42710E-01   -0.55783E-02 12210   0.126E+00    0.699E-01
DAV:  10    -0.472682736247E+03    0.14224E-01   -0.47235E-02 12150   0.975E-01    0.364E-01
DAV:  11    -0.472681678428E+03    0.10578E-02   -0.22725E-02 12330   0.715E-01    0.177E-01
DAV:  12    -0.472682056412E+03   -0.37798E-03   -0.62751E-03 11745   0.428E-01    0.888E-02
DAV:  13    -0.472682090021E+03   -0.33609E-04   -0.98085E-04 11625   0.216E-01    0.366E-02
DAV:  14    -0.472682110472E+03   -0.20451E-04   -0.25252E-04 11610   0.120E-01    0.244E-02
DAV:  15    -0.472682108804E+03    0.16687E-05   -0.62910E-05 10560   0.653E-02    0.154E-02
DAV:  16    -0.472682103808E+03    0.49956E-05   -0.12896E-05  6480   0.320E-02
   1 F= -.47268210E+03 E0= -.47265596E+03  d E =-.522792E-01
 E-fermi :   7.0156
```

With that density and the kinetic-energy density held, the levels were found again on a mesh of 11×11×3, where the electrons fill them to 7.0143 eV. That mesh gives:

| Gaussians' width (eV) | States per eV, spin and cell at the Fermi level |
| --- | --- |
| 0.05 | 2.2359 |
| 0.1 | 2.4007 |
| 0.15 | 2.4047 |
| 0.2 | 2.4607 |
| 0.3 | 2.9074 |

With Gaussians of 0.1 eV, from −1 to +1 eV about the Fermi level in steps of 0.05 eV, it is:

```
3.399 2.945 2.550 2.275 2.148 2.126 2.127 2.083 1.983 1.885 1.858 1.885 1.883 1.824 1.776 1.790 1.843 1.905 1.997 2.163 2.401 2.647 2.823 2.898 2.916 2.970 3.166 3.641 4.595 6.267 8.700 11.392 13.330 13.630 12.235 9.922 7.759 6.609 6.885 8.405 10.413
```

λ and the Sommerfeld coefficient take the density of states at 0.05 eV, 0.075 per eV and atom, the narrowest width that agrees within a tenth with the 0.077 of the carriers' calculation, which interpolates the bands and smears them as at 300 K. Their difference is taken as its error, which that choice keeps under a tenth.

### The main supercell, of 60 atoms

Its vectors are 5.23, 5.23 and 22.66 Å long. The potential's phonons, in THz, are:

```
1.32 1.34 1.34 2.73 2.85 3.38 3.44 3.49 3.49 3.98 3.98 5.15 5.34 5.34 5.57 5.58
5.67 6.53 6.54 6.60 6.60 6.62 6.64 6.68 6.70 7.18 7.18 7.22 7.23 8.00 8.44 8.60
8.60 8.61 8.61 8.94 8.95 9.05 9.06 9.37 9.38 9.38 9.39 9.59 9.59 9.61 9.61 9.76
9.76 9.78 9.78 9.99 10.01 10.09 10.11 10.24 10.27 10.27 10.27 10.60 10.60 10.96 10.97 11.50
11.51 11.51 11.51 12.07 12.16 13.38 13.38 13.39 13.45 14.70 14.71 14.73 14.74 15.55 15.56 15.82
15.82 16.42 16.43 16.44 16.45 16.70 16.73 16.75 16.78 17.15 17.16 17.18 17.20 17.28 17.29 17.34
17.35 17.98 17.98 17.99 17.99 18.33 18.35 18.55 18.57 23.33 23.39 23.42 23.45 25.02 25.09 25.10
25.13 25.55 25.59 26.62 26.67 27.83 27.88 27.90 27.92 28.25 28.27 28.93 28.95 28.98 28.99 29.24
29.28 30.79 30.80 30.81 30.82 30.83 30.89 31.60 31.62 31.62 31.62 33.58 33.61 33.62 33.64 33.75
33.79 34.31 34.33 35.02 35.02 35.56 35.58 35.61 35.62 36.70 36.74 36.79 36.87 37.80 37.80 37.83
37.84 37.87 37.87 38.19 38.24 40.48 40.51 40.68 40.74 40.82 40.84 43.23 43.24 43.25 43.26 44.50
44.51
```

| Group | Modes | From (THz) | To (THz) | Geometric mean (THz) | Share on H | Share on N | Share on Mg | Share on Ti |
| --- | --- | --- | --- | --- | --- | --- | --- | --- |
| 1 | 11 | 1.32 | 3.98 | 2.63 | 0.02 | 0.06 | 0.70 | 0.21 |
| 2 | 18 | 5.15 | 7.23 | 6.31 | 0.01 | 0.02 | 0.45 | 0.52 |
| 3 | 40 | 8.00 | 12.16 | 9.86 | 0.01 | 0.01 | 0.46 | 0.52 |
| 4 | 40 | 13.38 | 23.45 | 16.96 | 0.11 | 0.84 | 0.01 | 0.04 |
| 5 | 68 | 25.02 | 44.51 | 33.36 | 0.98 | 0.01 | 0.01 | 0.00 |

At rest, on a 6×6×1 mesh of 18 distinct wave vectors, VASP gave the lines below. Each batch of displaced runs had its own run at rest, so n and P can differ in their last digits from those shown.

```
       N       E                     dE             d eps       ncg     rms          rms(c)
DAV:   1    -0.478839167425E+03   -0.47884E+03   -0.51137E+01 11415   0.273E+01    0.119E+01
DAV:   2    -0.602953176265E+03   -0.12411E+03   -0.44356E+02 11565   0.856E+01    0.765E+01
DAV:   3    -0.474771090217E+03    0.12818E+03   -0.42886E+02 11715   0.812E+01    0.151E+01
DAV:   4    -0.473345949206E+03    0.14251E+01   -0.36620E+01 11745   0.241E+01    0.620E+00
DAV:   5    -0.473139051018E+03    0.20690E+00   -0.41578E+00 11700   0.109E+01    0.386E+00
DAV:   6    -0.472983266523E+03    0.15578E+00   -0.98018E-01 11880   0.521E+00    0.249E+00
DAV:   7    -0.472822782562E+03    0.16048E+00   -0.21832E-01 11745   0.322E+00    0.186E+00
DAV:   8    -0.472739669065E+03    0.83113E-01   -0.15575E-01 12075   0.198E+00    0.114E+00
DAV:   9    -0.472696959775E+03    0.42709E-01   -0.55764E-02 12210   0.126E+00    0.699E-01
DAV:  10    -0.472682735429E+03    0.14224E-01   -0.47216E-02 12105   0.975E-01    0.365E-01
DAV:  11    -0.472681676435E+03    0.10590E-02   -0.22760E-02 12330   0.718E-01    0.177E-01
DAV:  12    -0.472682055401E+03   -0.37897E-03   -0.62834E-03 11715   0.429E-01    0.890E-02
DAV:  13    -0.472682089699E+03   -0.34298E-04   -0.99022E-04 11625   0.218E-01    0.367E-02
DAV:  14    -0.472682110389E+03   -0.20690E-04   -0.25463E-04 11610   0.121E-01    0.245E-02
DAV:  15    -0.472682108790E+03    0.15994E-05   -0.63329E-05 10575   0.655E-02    0.155E-02
DAV:  16    -0.472682103788E+03    0.50021E-05   -0.12955E-05  6480   0.321E-02
   1 F= -.47268210E+03 E0= -.47265596E+03  d E =-.522792E-01
 E-fermi :   7.0156
```

The root mean square force is 0.006 eV/Å. The levels within 0.45 eV of the Fermi level, measured from it, are:

```
(0.083, −0.417, 0): 0.442
(0.083, −0.25, 0): −0.370 −0.315 0.245 0.254
(0.083, −0.083, 0): −0.093 −0.053 0.085 0.086
(0.083, 0.083, 0): −0.012 0.002 0.041 0.042
(0.083, 0.25, 0): −0.217 −0.162 0.160 0.163
(0.083, 0.417, 0): 0.344 0.359
(0.25, −0.083, 0): −0.370 −0.315 0.245 0.253
(0.25, 0.083, 0): −0.217 −0.162 0.160 0.163
(0.25, 0.25, 0): −0.201 −0.148 0.102 0.105
(0.417, −0.083, 0): 0.443
(0.417, 0.083, 0): 0.345 0.359
(0.417, 0.417, 0): 0.281 0.296
```

With Gaussians of 0.15 eV this mesh has n = 2.3737 states per eV and spin, and its pairs of different states have the weight P = 12.6997 per eV².

As an example of the elements, these are the sizes in meV of pattern 1's ΔH among the levels nearest the Fermi level at (0.083, 0.083, 0), which lie at −0.012, 0.002, 0.041, 0.042, 0.771 and 0.794 eV:

```
Group 1
   1.43    2.59    1.16    0.65    0.88    1.69
   2.59    0.77    0.75    0.78    0.31    0.36
   1.16    0.75    4.94    0.54    0.58    0.88
   0.65    0.78    0.54    0.59    0.90    0.29
   0.88    0.31    0.58    0.90    2.71    0.15
   1.69    0.36    0.88    0.29    0.15    1.37
Group 2
   8.02    3.40    5.51    9.22    1.63    2.77
   3.40    8.40    3.29   10.28    3.38   11.33
   5.51    3.29   29.31    2.67   10.60    1.72
   9.22   10.28    2.67    1.73    5.39    4.04
   1.63    3.38   10.60    5.39    9.22    7.02
   2.77   11.33    1.72    4.04    7.02    9.38
Group 3
   9.56    2.89    0.60    0.92    3.31    7.03
   2.89    8.93    0.66    0.99    1.13   10.69
   0.60    0.66   12.86    0.55   17.08    7.13
   0.92    0.99    0.55    6.70    9.47    2.90
   3.31    1.13   17.08    9.47    5.66    5.72
   7.03   10.69    7.13    2.90    5.72   11.63
Group 4
   2.14    7.06    6.45    6.67    9.02   10.54
   7.06    1.25    4.64    8.10   10.67   13.55
   6.45    4.64    7.87    0.80   13.22    4.97
   6.67    8.10    0.80    0.33    1.38    6.52
   9.02   10.67   13.22    1.38    4.08   10.29
  10.54   13.55    4.97    6.52   10.29    9.11
Group 5
   1.22    0.21    0.19    0.25    1.06    1.04
   0.21    1.08    0.21    0.29    1.55    0.47
   0.19    0.21    1.62    0.08    0.83    0.65
   0.25    0.29    0.08    0.74    0.47    1.48
   1.06    1.55    0.83    0.47    2.01    3.37
   1.04    0.47    0.65    1.48    3.37    3.36
```

Pattern 1. VASP's last line for each group, forward and then reversed:

```
   1 F= -.47267841E+03 E0= -.47265224E+03  d E =-.523314E-01
   1 F= -.47267776E+03 E0= -.47265164E+03  d E =-.522371E-01
   1 F= -.47264920E+03 E0= -.47262313E+03  d E =-.521487E-01
   1 F= -.47264742E+03 E0= -.47262128E+03  d E =-.522816E-01
   1 F= -.47261369E+03 E0= -.47258735E+03  d E =-.526775E-01
   1 F= -.47261465E+03 E0= -.47258864E+03  d E =-.520088E-01
   1 F= -.47262395E+03 E0= -.47259821E+03  d E =-.514790E-01
   1 F= -.47262444E+03 E0= -.47259794E+03  d E =-.529946E-01
   1 F= -.47264712E+03 E0= -.47262093E+03  d E =-.523926E-01
   1 F= -.47264809E+03 E0= -.47262200E+03  d E =-.521824E-01
```

| Group | A² (meV) | DFT's work (meV) | S (meV²/eV²) | D (meV²) | Mean square (meV²) | Its λ |
| --- | --- | --- | --- | --- | --- | --- |
| 1 | 0.6778 | 8.86 | 36.359 | 3.095 | 2.863 | 0.0077 |
| 2 | 3.6136 | 67.90 | 610.451 | 61.556 | 48.068 | 0.0285 |
| 3 | 3.2151 | 136.80 | 27.400 | 4.471 | 2.157 | 0.0014 |
| 4 | 2.8270 | 116.30 | 359.454 | 34.546 | 28.304 | 0.0218 |
| 5 | 1.0033 | 69.11 | 4.971 | 0.292 | 0.391 | 0.0009 |

Pattern 2. VASP's last line for each group, forward and then reversed:

```
   1 F= -.47267779E+03 E0= -.47265162E+03  d E =-.523410E-01
   1 F= -.47267854E+03 E0= -.47265243E+03  d E =-.522194E-01
   1 F= -.47265318E+03 E0= -.47262684E+03  d E =-.526761E-01
   1 F= -.47265205E+03 E0= -.47262625E+03  d E =-.515964E-01
   1 F= -.47257742E+03 E0= -.47255158E+03  d E =-.516923E-01
   1 F= -.47258050E+03 E0= -.47255401E+03  d E =-.529737E-01
   1 F= -.47262879E+03 E0= -.47260267E+03  d E =-.522342E-01
   1 F= -.47262774E+03 E0= -.47260163E+03  d E =-.522204E-01
   1 F= -.47264635E+03 E0= -.47262020E+03  d E =-.522903E-01
   1 F= -.47264576E+03 E0= -.47261960E+03  d E =-.523178E-01
```

| Group | A² (meV) | DFT's work (meV) | S (meV²/eV²) | D (meV²) | Mean square (meV²) | Its λ |
| --- | --- | --- | --- | --- | --- | --- |
| 1 | 0.6706 | 9.00 | 39.278 | 3.772 | 3.093 | 0.0084 |
| 2 | 3.1895 | 60.13 | 426.415 | 172.620 | 33.577 | 0.0225 |
| 3 | 4.9626 | 208.04 | 39.201 | 6.594 | 3.087 | 0.0013 |
| 4 | 2.6293 | 108.25 | 410.924 | 24.201 | 32.357 | 0.0268 |
| 5 | 1.0448 | 72.19 | 76.584 | 7.416 | 6.030 | 0.0126 |

Pattern 3. VASP's last line for each group, forward and then reversed:

```
   1 F= -.47267818E+03 E0= -.47265198E+03  d E =-.524018E-01
   1 F= -.47267900E+03 E0= -.47265292E+03  d E =-.521709E-01
   1 F= -.47265226E+03 E0= -.47262641E+03  d E =-.516996E-01
   1 F= -.47265171E+03 E0= -.47262542E+03  d E =-.525839E-01
   1 F= -.47260832E+03 E0= -.47258188E+03  d E =-.528880E-01
   1 F= -.47260777E+03 E0= -.47258184E+03  d E =-.518609E-01
   1 F= -.47261979E+03 E0= -.47259311E+03  d E =-.533612E-01
   1 F= -.47262078E+03 E0= -.47259525E+03  d E =-.510594E-01
   1 F= -.47265326E+03 E0= -.47262715E+03  d E =-.522169E-01
   1 F= -.47265258E+03 E0= -.47262641E+03  d E =-.523438E-01
```

| Group | A² (meV) | DFT's work (meV) | S (meV²/eV²) | D (meV²) | Mean square (meV²) | Its λ |
| --- | --- | --- | --- | --- | --- | --- |
| 1 | 0.5717 | 8.04 | 35.872 | 4.101 | 2.825 | 0.0090 |
| 2 | 3.2415 | 60.82 | 538.121 | 84.004 | 42.373 | 0.0280 |
| 3 | 3.6334 | 149.39 | 50.468 | 4.884 | 3.974 | 0.0023 |
| 4 | 3.0250 | 123.76 | 167.588 | 121.919 | 13.196 | 0.0095 |
| 5 | 0.8231 | 58.49 | 20.360 | 2.979 | 1.603 | 0.0043 |

Here N = 1 × 2.2359 = 2.2359 per eV, which is kept at every width. Averaged over the patterns:

| Group | r | Frequency times √r (THz) | λ at 0.05 eV | λ at 0.1 eV | λ at 0.15 eV | λ at 0.2 eV | λ at 0.3 eV |
| --- | --- | --- | --- | --- | --- | --- | --- |
| 1 | 1.229 | 2.91 | 0.0072 | 0.0075 | 0.0084 | 0.0092 | 0.0101 |
| 2 | 1.044 | 6.45 | 0.0292 | 0.0264 | 0.0263 | 0.0273 | 0.0287 |
| 3 | 1.047 | 10.09 | 0.0012 | 0.0013 | 0.0017 | 0.0045 | 0.0276 |
| 4 | 1.027 | 17.18 | 0.0274 | 0.0217 | 0.0194 | 0.0206 | 0.0362 |
| 5 | 1.025 | 33.77 | 0.0045 | 0.0048 | 0.0059 | 0.0073 | 0.0108 |
| Sum |  |  | 0.0696 | 0.0617 | 0.0617 | 0.0689 | 0.1134 |

### The coupling and the temperature

| Gaussians' width (eV) | States per eV and atom at the Fermi level | λ in 60 atoms, at a fixed density of states |
| --- | --- | --- |
| 0.05 | 0.0745 | 0.070 |
| 0.1 | 0.0800 | 0.062 |
| 0.15 | 0.0802 | 0.062 |
| 0.2 | 0.0820 | 0.069 |
| 0.3 | 0.0969 | 0.113 |

The main supercell's patterns give 0.060, 0.072 and 0.053 at 0.15 eV, and their mean is λ = 0.062. Each group's standard deviation over the patterns, as a share of its mean, is 0.08, 0.13, 0.33, 0.46 and 1.02. Times its part of λ and over √3, these give 0.0004, 0.0019, 0.0003, 0.0051 and 0.0035, which in quadrature are the sampling error. The other errors are the average's largest change over the widths at which its mesh keeps half its density of states, and the density of states' error, given above:

| Sampling | Difference from the smaller cell, its sampling included | Gaussians' width in the average | In the density of states | In quadrature |
| --- | --- | --- | --- | --- |
| 0.007 | not tested | 0.052 | 0.002 | 0.052 |

At 47.99 K for each THz the groups' frequencies are 140, 310, 484, 825 and 1621 K. Weighted by their parts of λ, their logarithmic mean is ω_log = 449 K and their root mean square is ω₂ = 718 K.

Allen and Dynes's formula is Tc = f₁ f₂ (ω_log/1.2) exp[−1.04 (1 + λ)/(λ − μ* (1 + 0.62 λ))], with f₁ = [1 + (λ/(2.46 (1 + 3.8 μ*)))^(3/2)]^(1/3) and f₂ = 1 + (ω₂/ω_log − 1) λ²/(λ² + (1.82 (1 + 6.3 μ*) ω₂/ω_log)²). It is zero where the denominator isn't positive. For μ* = 0.1 the denominator is −0.042, f₁ = 1.001 and f₂ = 1.000. In K, at λ and at the two ends of its bar:

| Coulomb repulsion μ*, a setting | At λ = 0.06 | At λ = 0.01 | At λ = 0.11 |
| --- | --- | --- | --- |
| 0 | under 0.01 | under 0.01 | 0.01 |
| 0.1 | under 0.01 | under 0.01 | under 0.01 |
| 0.13 | under 0.01 | under 0.01 | under 0.01 |
| 0.16 | under 0.01 | under 0.01 | under 0.01 |

The electrons' heat capacity is γT, with γ = (π²k²/3) × 0.0745 per eV and atom × (1 + λ) = 0.187 mJ/K² for a mole of atoms.

The density's relative error, 0.034, moves both factors, and λ's other errors come to 0.052, so γ's bar is 0.176 × √(0.052² + [0.034 × (1 + 2λ)]²) = 0.011 mJ/K².

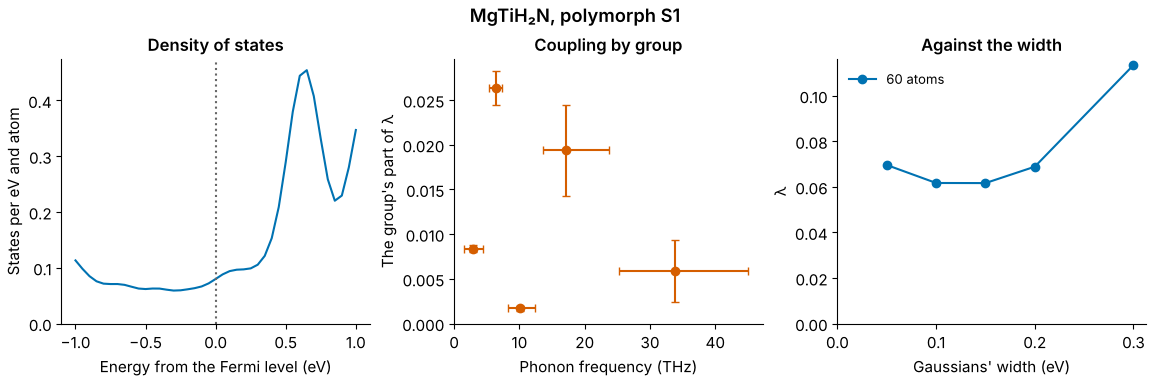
The density of states of both spins, with Gaussians of 0.1 eV (left). Each group of phonons' part of the coupling λ in the main supercell, with its range of frequencies and its sampling error (middle). The whole of λ against the width of the Gaussians that stand for the Fermi surface, at a fixed density of states (right).

### Limits

In the carriers' calculation the electrons exactly fill a set of bands, whose top lies 0.002 eV below the next band's bottom. At 0 K there is little or no Fermi surface. The Gaussians are too wide to show that, and count those bands' states on both sides of the Fermi level.

So λ, the mean phonon, the Sommerfeld coefficient and the temperatures are all formal, for an undistorted metal without moments.

λ changes by over a quarter among the Gaussians' widths that were tried, on a mesh of 18 wave vectors. Its bar holds that change, and no finer mesh was tried.

On this mesh pairs of different states have all the weight, so the states' own shifts add nothing to λ, which no bar covers.

The supercell is the primitive cell, so only the phonons at Γ are sampled, and no acoustic ones. No bar covers that, and it may be the largest error.

The Coulomb repulsion μ* wasn't calculated, so the temperature is given for several settings, and always with the same mean phonon.

Every mode takes its group's mean correction to the stiffness, though the coupling itself softens the modes that couple most. Using the mean therefore tends to underestimate λ, which no bar covers.

The theory is isotropic and harmonic. Spin polarisation, spin fluctuations and spin–orbit coupling are left out, and no bar covers those or the functional's error.

Relaxed in PET-MAD the atoms moved by up to 0.13 Å, so its curvatures were taken at DFT's positions.

### Wall time and hardware

Phonons by finite displacements in PET-MAD, supercells of 60 atoms: 47 s of wall time on 16 virtual x86-64 CPUs (Intel(R) Xeon(R) Processor), loading included
VASP, r²SCAN+rVV10, 60 atoms on 182 wave vectors: 10734 s of wall time on 60 virtual x86-64 CPUs
VASP, r²SCAN+rVV10, displaced supercell of 60 atoms on 18 wave vectors: a median of 466 s of wall time each over 30 runs, on 60 virtual x86-64 CPUs
